# The electronic structure of Fe5Ni4O2F14, state by state (part 3 of 3)

The nominal charges in Fe5Ni4O2F14 are Fe +2, Ni +2, O -2 and F -1. A search with a learned interatomic potential found its low states, of which a few were chosen to stand for the rest. The states were relaxed in DFT (VASP 6.6.1, r²SCAN+rVV10, PAW, a cutoff of 600 eV, no spin-orbit coupling and no U), keeping their symmetry. They were picked by the potential's energies, as the lowest states of the close polymorphs and of some unlike ones, with samples of the orderings, so some low states are left out. The relaxations used a coarser k-mesh than the final energies and bands. Spins started parallel, so other magnetic orders weren't tried here. A structure is given by its space group, its conventional cell in Å and degrees, and one atom of each site, with its Wyckoff position and fractional coordinates. Wave vectors and meshes refer to the primitive cell that was calculated, which isn't always the one printed. An atom's neighbours are those within 1.2 times the distance of its nearest, with each distance scaled by the two atoms' covalent radii, and any within the sum of those radii.

F2-640, an ordering of polymorph F2, has 50 atoms in the cell that was calculated.
Its relaxation, from the learned potential's structure, with the volume in Å³/atom, the pressure in GPa, the largest force in eV/Å and the energy in meV/atom above the last step's:
11.456 -0.74 2.929 +70.67
11.456 -0.74 2.928 +70.67
11.456 -0.76 2.929 +70.67
11.431 -0.59 2.742 +54.79
11.377 -0.36 2.107 +29.26
11.315 +0.12 1.219 +14.48
11.251 +0.62 0.700 +6.57
11.251 +0.64 0.699 +6.56
11.338 +0.01 0.327 +1.99
11.353 -0.16 0.304 +0.81
11.351 -0.05 0.169 +0.35
11.356 -0.03 0.123 +0.11
11.352 -0.06 0.055 +0.05
11.352 +0.03 0.055 +0.04
11.351 -0.02 0.142 +0.16
11.348 +0.05 0.034 0.00
Relaxed:
P1; a 6.643, b 9.218, c 10.011, α 71.8, β 77.1, γ 87.3
Fe 0.552 0.309 0.273
Fe 0.054 0.474 0.137
Fe 0.417 0.016 0.882
Fe 0.614 0.633 0.020
Fe 0.967 0.838 0.613
Fe 0.973 0.842 0.956
Fe 0.577 0.002 0.122
Fe 0.943 0.504 0.865
Fe 0.533 0.665 0.376
Fe 0.998 0.499 0.494
Ni 0.111 0.139 0.026
Ni 0.926 0.182 0.744
Ni 0.459 0.338 0.629
Ni 0.393 0.365 0.977
Ni 0.027 0.154 0.386
Ni 0.494 0.998 0.507
Ni 0.069 0.829 0.243
Ni 0.438 0.684 0.737
O 0.908 0.631 0.000
O 0.096 0.360 0.998
O 0.412 0.149 0.016
O 0.167 0.919 0.028
F 0.792 0.011 0.514
F 0.078 0.598 0.265
F 0.696 0.485 0.493
F 0.464 0.459 0.762
F 0.219 0.199 0.770
F 0.633 0.867 0.973
F 0.028 0.047 0.241
F 0.845 0.316 0.293
F 0.463 0.220 0.494
F 0.014 0.264 0.530
F 0.418 0.906 0.724
F 0.848 0.111 0.962
F 0.257 0.306 0.254
F 0.649 0.390 0.043
F 0.632 0.171 0.730
F 0.292 0.501 0.515
F 0.578 0.082 0.294
F 0.204 0.992 0.484
F 0.963 0.963 0.750
F 0.730 0.689 0.760
F 0.529 0.545 0.241
F 0.361 0.830 0.265
F 0.981 0.735 0.462
F 0.524 0.773 0.522
F 0.905 0.406 0.723
F 0.357 0.611 0.959
F 0.765 0.823 0.229
F 0.149 0.672 0.717
Fe has 3 to 6 O/F at 1.86–2.26 Å (uncounted ones from 2.24); Ni has 4 to 6 O/F at 1.91–2.07 Å.
By those neighbours, the Fe polyhedra share corners and edges with one another and form a three-dimensional network; the Ni polyhedra share corners and edges with one another and form a three-dimensional network. All the bonds between cations and anions together form a three-dimensional network.

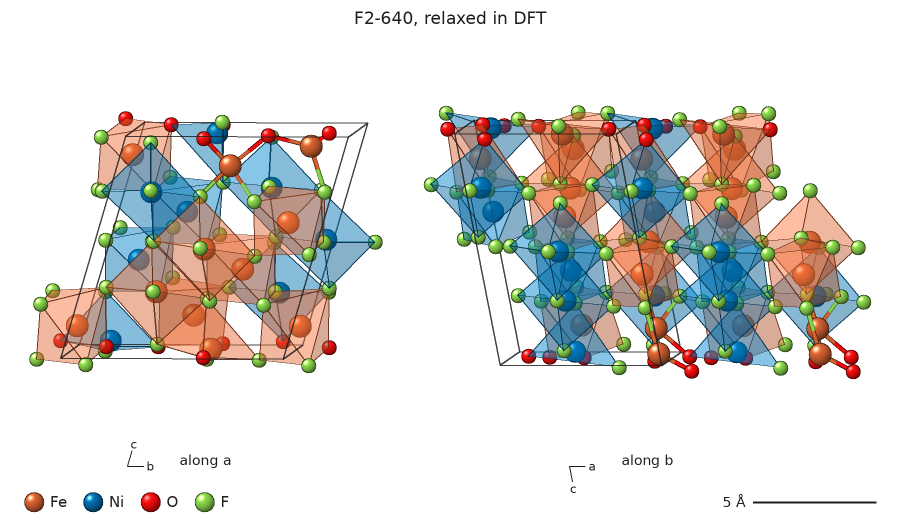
F2-640, relaxed in DFT, seen along a (left) and along b (right), with its conventional cell outlined. Polyhedra are drawn round Fe and Ni where four to nine neighbours enclose it.

Volume 11.35 Å³/atom. Energy +21.8 meV/atom above DFT's lowest, where the learned potential had +26.3 above its own lowest of these.
On the final k-mesh, 4×3×3, the largest force is 0.036 eV/Å.
The gap is 0.27 eV, and direct to within 0.005 eV.
The valence top lies at k = (0.500, 0.000, 0.333) in the calculated cell's axes in the down spin, and is 90% Fe d, 6% Ni d and 3% F p. Its inverse masses along x, y and z are 0.08, 0.02 and 0.02 per electron mass.
The conduction bottom lies at k = (0.500, -0.333, 0.333) in the calculated cell's axes in the down spin, and is 86% Ni d, 8% Fe d and 3% F p. Its inverse masses along x, y and z are 0.06, 0.01 and 0.02 per electron mass.
The net moment's size is 56.00 μB for the 50 atoms, with F 0.09 to 0.11, Fe 3.56 to 3.67, Ni 1.65 to 1.77 and O 0.26 to 0.30 in the atoms' spheres.
The relaxation and the bands in r²SCAN+rVV10 took 5998 s on 60 CPU cores (AMD EPYC), not counting earlier runs of it.
The density of states per eV and atom, smeared by 0.1 eV, against the energy in eV from the valence top. An orbital's share counts only what lies in the atoms' spheres. Energies with no states are left out. Columns: total, F p, Fe d, Ni d, O p, up, down.
-8.0: 1.06 0.66 0.06 0.06 0.02 0.60 0.46
-7.8: 1.08 0.68 0.05 0.05 0.03 0.61 0.47
-7.6: 1.10 0.71 0.05 0.05 0.03 0.62 0.48
-7.4: 1.24 0.82 0.06 0.05 0.04 0.59 0.66
-7.2: 1.26 0.84 0.05 0.05 0.04 0.50 0.76
-7.0: 1.20 0.81 0.05 0.05 0.04 0.44 0.76
-6.8: 1.06 0.70 0.05 0.04 0.05 0.47 0.59
-6.6: 0.97 0.63 0.05 0.04 0.06 0.51 0.46
-6.4: 1.00 0.67 0.04 0.04 0.06 0.50 0.50
-6.2: 1.01 0.69 0.04 0.04 0.06 0.46 0.55
-6.0: 0.94 0.64 0.03 0.03 0.06 0.38 0.56
-5.8: 0.66 0.42 0.03 0.02 0.07 0.24 0.42
-5.6: 0.40 0.19 0.03 0.02 0.09 0.12 0.27
-5.4: 0.26 0.06 0.03 0.03 0.09 0.11 0.15
-5.2: 0.12 0.02 0.01 0.01 0.05 0.03 0.09
-5.0: 0.11 0.01 0.01 0.01 0.05 0.00 0.11
-4.8: 0.23 0.03 0.03 0.04 0.08 0.06 0.17
-4.6: 0.56 0.05 0.19 0.17 0.08 0.40 0.15
-4.4: 0.85 0.06 0.39 0.29 0.03 0.79 0.06
-4.2: 1.01 0.08 0.39 0.43 0.03 0.95 0.06
-4.0: 1.02 0.09 0.33 0.50 0.03 0.98 0.04
-3.8: 0.98 0.11 0.27 0.53 0.01 0.98 0.00
-3.6: 0.74 0.10 0.18 0.41 0.01 0.74 0.00
-3.4: 0.58 0.08 0.17 0.29 0.01 0.55 0.03
-3.2: 0.95 0.09 0.22 0.57 0.01 0.51 0.44
-3.0: 1.21 0.10 0.30 0.71 0.01 0.49 0.71
-2.8: 1.01 0.09 0.36 0.47 0.02 0.51 0.49
-2.6: 0.79 0.09 0.40 0.22 0.02 0.58 0.21
-2.4: 0.64 0.07 0.29 0.20 0.03 0.45 0.19
-2.2: 0.52 0.05 0.19 0.19 0.05 0.35 0.17
-2.0: 0.21 0.02 0.08 0.06 0.03 0.16 0.05
-1.8: 0.23 0.01 0.08 0.07 0.04 0.16 0.07
-1.6: 0.16 0.01 0.06 0.03 0.03 0.13 0.02
-1.4: 0.10 0.01 0.04 0.02 0.03 0.10 0.00
-1.2: 0.08 0.00 0.03 0.02 0.03 0.08 0.00
-1.0: 0.01 0.00 0.01 0.00 0.00 0.01 0.00
-0.8: 0.09 0.00 0.07 0.00 0.00 0.00 0.09
-0.6: 0.21 0.00 0.17 0.01 0.00 0.00 0.21
-0.4: 0.42 0.01 0.34 0.01 0.00 0.00 0.42
-0.2: 0.18 0.00 0.14 0.01 0.00 0.00 0.18
0.0: 0.10 0.00 0.08 0.01 0.00 0.00 0.10
0.2: 0.10 0.00 0.02 0.07 0.00 0.00 0.10
0.4: 0.33 0.01 0.05 0.23 0.00 0.00 0.33
0.6: 0.53 0.02 0.13 0.32 0.00 0.00 0.53
0.8: 0.58 0.03 0.24 0.25 0.00 0.00 0.58
1.0: 0.62 0.03 0.36 0.16 0.00 0.00 0.62
1.2: 0.65 0.03 0.44 0.11 0.00 0.00 0.64
1.4: 0.41 0.02 0.29 0.05 0.01 0.01 0.40
1.6: 0.35 0.01 0.24 0.03 0.01 0.01 0.34
1.8: 0.34 0.02 0.23 0.03 0.01 0.02 0.32
2.0: 0.32 0.02 0.23 0.02 0.01 0.01 0.31
2.2: 0.25 0.01 0.17 0.02 0.01 0.01 0.24
2.4: 0.22 0.01 0.14 0.01 0.01 0.02 0.19
2.6: 0.23 0.01 0.14 0.01 0.01 0.03 0.20
2.8: 0.22 0.01 0.13 0.00 0.01 0.04 0.18
3.0: 0.37 0.02 0.26 0.00 0.01 0.04 0.33
3.2: 0.32 0.02 0.24 0.00 0.01 0.02 0.30
3.4: 0.12 0.01 0.06 0.00 0.00 0.03 0.10
3.6: 0.08 0.01 0.01 0.00 0.00 0.04 0.04
3.8: 0.10 0.01 0.01 0.00 0.00 0.05 0.05
4.0: 0.09 0.01 0.00 0.00 0.00 0.06 0.03
4.2: 0.09 0.01 0.00 0.00 0.00 0.06 0.03
4.4: 0.08 0.01 0.00 0.00 0.00 0.04 0.04
4.6: 0.11 0.01 0.00 0.00 0.00 0.06 0.05
4.8: 0.14 0.02 0.01 0.00 0.01 0.08 0.06
5.0: 0.15 0.02 0.01 0.00 0.01 0.08 0.07
5.2: 0.12 0.02 0.00 0.00 0.00 0.07 0.05
5.4: 0.15 0.02 0.00 0.00 0.01 0.09 0.06
5.6: 0.18 0.03 0.01 0.00 0.01 0.09 0.09
5.8: 0.18 0.03 0.00 0.00 0.01 0.11 0.07
6.0: 0.18 0.03 0.00 0.00 0.01 0.12 0.06
6.2: 0.20 0.03 0.00 0.00 0.01 0.11 0.09
6.4: 0.22 0.03 0.00 0.00 0.01 0.11 0.11
6.6: 0.24 0.03 0.00 0.00 0.01 0.14 0.10
6.8: 0.26 0.03 0.01 0.00 0.01 0.15 0.11
7.0: 0.24 0.03 0.00 0.00 0.01 0.13 0.11
7.2: 0.26 0.03 0.00 0.00 0.01 0.14 0.12
7.4: 0.28 0.04 0.01 0.00 0.01 0.15 0.13
7.6: 0.27 0.04 0.01 0.00 0.01 0.14 0.14
7.8: 0.29 0.04 0.01 0.00 0.01 0.14 0.15
8.0: 0.31 0.04 0.01 0.00 0.01 0.16 0.15
8.2: 0.29 0.04 0.01 0.00 0.01 0.14 0.15
8.4: 0.28 0.04 0.00 0.00 0.01 0.14 0.14
8.6: 0.26 0.03 0.01 0.00 0.01 0.12 0.14
8.8: 0.28 0.04 0.01 0.00 0.01 0.11 0.16
9.0: 0.28 0.04 0.01 0.00 0.01 0.14 0.14
9.2: 0.28 0.04 0.01 0.00 0.01 0.15 0.13
9.4: 0.28 0.04 0.01 0.00 0.01 0.16 0.13
9.6: 0.28 0.04 0.01 0.00 0.01 0.16 0.12
9.8: 0.31 0.04 0.01 0.00 0.01 0.17 0.14
10.0: 0.32 0.04 0.01 0.00 0.01 0.16 0.16
10.2: 0.35 0.05 0.01 0.00 0.01 0.18 0.17
10.4: 0.35 0.05 0.01 0.00 0.01 0.18 0.17
10.6: 0.33 0.04 0.01 0.00 0.01 0.17 0.16
10.8: 0.32 0.04 0.01 0.00 0.01 0.15 0.17
11.0: 0.34 0.04 0.01 0.00 0.01 0.15 0.19
11.2: 0.32 0.04 0.01 0.00 0.01 0.14 0.18
11.4: 0.28 0.03 0.01 0.00 0.01 0.10 0.18
11.6: 0.22 0.02 0.01 0.00 0.00 0.06 0.16
11.8: 0.20 0.02 0.01 0.00 0.00 0.04 0.15
12.0: 0.16 0.02 0.00 0.00 0.00 0.03 0.13
12.2: 0.13 0.01 0.00 0.00 0.00 0.04 0.09
12.4: 0.10 0.01 0.00 0.00 0.00 0.06 0.04

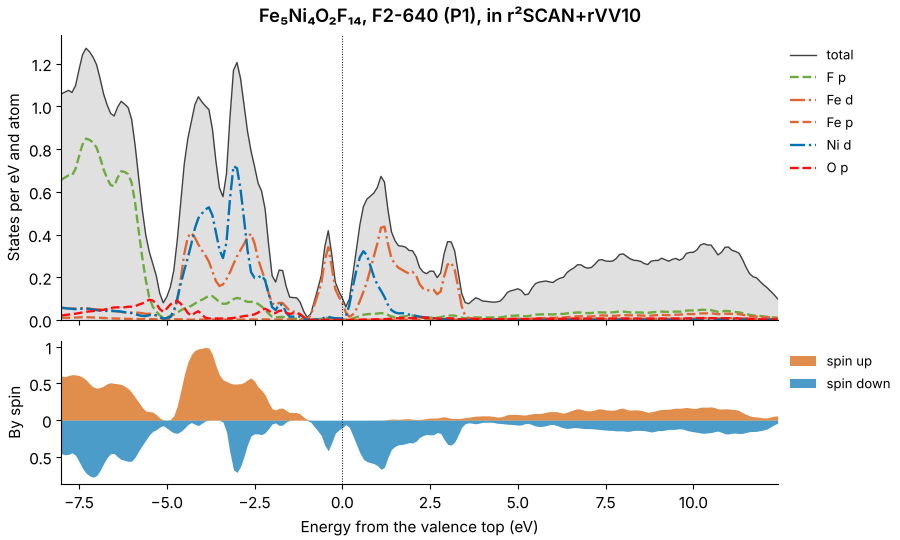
Density of states of F2-640, smeared by 0.1 eV. The gap on the k-mesh is 0.27 eV. The valence top has most weight on Fe d, and the conduction bottom on Ni d. No bands along a path were calculated for this cell of 50 atoms.

S1768, an ordered state, has 25 atoms in the cell that was calculated.
Relaxed:
P-1; a 5.056, b 6.597, c 9.477, α 81.7, β 75.4, γ 67.6
Fe 2i 0.555 0.142 0.637
Fe 2i 0.042 0.736 0.160
Fe 1g 0.000 0.500 0.500
Ni 2i 0.725 0.277 0.253
Ni 2i 0.635 0.847 0.881
O 2i 0.307 0.005 0.779
F 2i 0.624 0.143 0.921
F 2i 0.555 0.712 0.552
F 2i 0.011 0.710 0.947
F 2i 0.374 0.439 0.160
F 2i 0.101 0.136 0.322
F 2i 0.789 0.547 0.303
F 2i 0.860 0.278 0.617
Fe has 5 or 6 O/F at 1.95–2.30 Å (uncounted ones from 2.26); Ni has 6 O/F at 1.99–2.07 Å.
By those neighbours, the Fe polyhedra share corners and edges with one another and form chains; the Ni polyhedra share edges with one another and form chains. All the bonds between cations and anions together form a three-dimensional network.
Volume 11.29 Å³/atom. Energy +27.6 meV/atom above DFT's lowest, where the learned potential had +35.4 above its own lowest of these.
On the final k-mesh, 5×4×3, the largest force is 0.024 eV/Å.
The gap is 0.72 eV, and the smallest direct one 0.77 eV.
The valence top lies at Y in the down spin, and is 94% Fe d. Its inverse masses along x, y and z are 0.14, 0.09 and 0.00 per electron mass.
The conduction bottom lies at U in the down spin, and is 55% Fe d, 39% Ni d and 3% F p. Its inverse masses along x, y and z are 0.09, 0.11 and 0.23 per electron mass.
The net moment's size is 28.00 μB for the 25 atoms, with O 0.26, F 0.10 to 0.11, Fe 3.61 to 3.65 and Ni 1.74 to 1.76 in the atoms' spheres.
The relaxation and the bands in r²SCAN+rVV10 took 8095 s on 16 CPU cores (Intel(R) Xeon(R) Processor @ 2.80GHz).

S973, an ordered state of polymorph S1120, has 25 atoms in the cell that was calculated.
Its relaxation, from the learned potential's structure, with the volume in Å³/atom, the pressure in GPa, the largest force in eV/Å and the energy in meV/atom above the last step's:
11.555 +0.31 0.265 +1.15
11.519 -0.08 0.038 0.00
Relaxed:
P1; a 3.072, b 4.975, c 18.896, α 85.6, β 89.3, γ 89.9
Fe 0.647 0.155 0.345
Fe 0.630 0.681 0.846
Fe 0.116 0.145 0.970
Fe 0.147 0.616 0.468
Fe 0.134 0.217 0.722
Ni 0.591 0.274 0.208
Ni 0.637 0.749 0.605
Ni 0.603 0.614 0.088
Ni 0.092 0.767 0.221
O 0.097 0.097 0.272
O 0.097 0.478 0.155
F 0.610 0.311 0.026
F 0.127 0.472 0.902
F 0.597 0.932 0.157
F 0.639 0.805 0.411
F 0.134 0.565 0.659
F 0.632 0.391 0.779
F 0.107 0.800 0.033
F 0.175 0.303 0.406
F 0.140 0.897 0.545
F 0.134 0.890 0.791
F 0.622 0.971 0.914
F 0.592 0.580 0.277
F 0.653 0.467 0.534
F 0.636 0.050 0.667
Fe has 5 or 6 O/F at 1.98–2.23 Å; Ni has 6 O/F at 1.96–2.13 Å.
By those neighbours, the Fe polyhedra share corners and edges with one another and form sheets; the Ni polyhedra share corners and edges with one another and form chains and sheets. All the bonds between cations and anions together form a three-dimensional network.

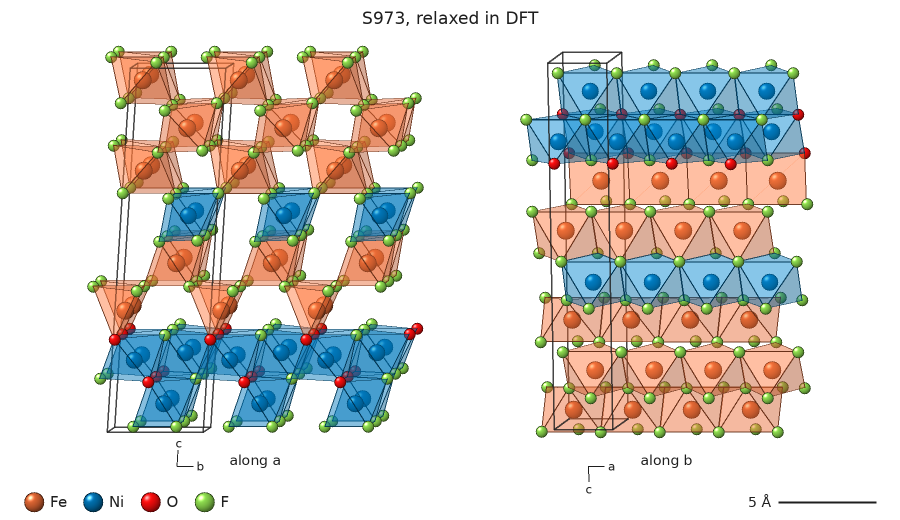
S973, relaxed in DFT, seen along a (left) and along b (right), with its conventional cell outlined. Polyhedra are drawn round Fe and Ni.

Volume 11.52 Å³/atom. Energy +23.1 meV/atom above DFT's lowest, where the learned potential had +19.3 above its own lowest of these.
On the final k-mesh, 8×5×2, the largest force is 0.037 eV/Å.
The gap is 0.06 eV, and the smallest direct one 0.18 eV.
The valence top lies at R in the down spin, and is 98% Fe d. Its inverse masses along x, y and z are 0.47, 0.02 and 0.00 per electron mass.
The conduction bottom lies at Γ in the down spin, and is 83% Ni d, 10% Fe d and 3% F p. Its inverse masses along x, y and z are -0.01, 0.05 and 0.00 per electron mass.
The net moment's size is 28.00 μB for the 25 atoms, with O 0.25, F 0.10 to 0.13, Fe 3.60 to 3.67 and Ni 1.71 to 1.76 in the atoms' spheres.
The relaxation and the bands in r²SCAN+rVV10 took 20050 s on 16 CPU cores (AMD EPYC).
The bands nearest the valence top, in eV from it, for the up spin:
Γ: -2.40 -2.36 -2.34 -2.32 -2.27 -2.16 -1.86 -1.46 0.93 1.68 1.89 3.40 3.62 5.15 5.50 6.09
X: -2.60 -2.52 -2.43 -2.36 -2.35 -2.32 -2.27 -1.62 3.21 3.29 3.65 3.80 3.96 4.21 4.81 5.29
Y: -2.47 -2.46 -2.43 -2.41 -2.25 -2.13 -2.10 -1.88 5.95 6.11 6.16 6.39 6.41 6.65 6.76 7.08
Z: -2.40 -2.36 -2.35 -2.32 -2.27 -2.15 -1.86 -1.46 1.03 1.32 2.55 2.63 4.36 4.54 5.85 6.09
R: -2.48 -2.44 -2.41 -2.34 -2.14 -2.10 -2.10 -1.76 5.66 6.05 6.55 6.70 6.80 6.84 6.88 7.26
T: -2.47 -2.45 -2.44 -2.41 -2.23 -2.13 -2.12 -1.88 5.96 6.07 6.22 6.36 6.43 6.63 6.86 6.96
U: -2.60 -2.52 -2.42 -2.37 -2.34 -2.31 -2.27 -1.62 3.22 3.36 3.51 3.68 4.22 4.41 4.52 5.01
V: -2.49 -2.44 -2.41 -2.35 -2.14 -2.10 -2.10 -1.76 5.66 6.05 6.56 6.71 6.79 6.83 6.88 7.25
0.5 of the way from Γ to X: -2.48 -2.40 -2.35 -2.32 -2.30 -2.27 -2.12 -1.53 1.67 2.32 2.52 3.88 4.11 5.10 5.44 5.65
0.5 of the way from Y to Γ: -2.57 -2.54 -2.47 -2.40 -2.30 -2.27 -2.19 -2.09 2.74 3.25 3.46 4.71 4.90 6.50 6.66 7.61
0.5 of the way from Γ to Z: -2.40 -2.36 -2.35 -2.32 -2.27 -2.15 -1.86 -1.46 0.97 1.47 2.18 3.03 3.99 4.88 5.70 6.09
0.5 of the way from R to Γ: -2.56 -2.54 -2.51 -2.38 -2.35 -2.26 -2.13 -2.13 3.22 3.63 3.97 4.86 5.40 6.25 6.45 6.58
0.5 of the way from Γ to T: -2.57 -2.54 -2.48 -2.40 -2.30 -2.26 -2.19 -2.09 2.76 3.12 3.64 4.43 5.20 6.17 6.97 7.57
0.5 of the way from U to Γ: -2.48 -2.40 -2.35 -2.32 -2.29 -2.27 -2.12 -1.53 1.69 2.18 2.70 3.64 4.34 5.06 5.43 5.57
0.5 of the way from Γ to V: -2.56 -2.53 -2.51 -2.40 -2.35 -2.26 -2.14 -2.12 3.22 3.65 3.93 4.98 5.26 6.26 6.52 6.65
The bands nearest the valence top, in eV from it, for the down spin:
Γ: -2.79 -2.74 -2.39 -0.85 -0.74 -0.69 -0.48 -0.43 0.07 0.16 0.48 0.52 0.63 0.73 0.78 0.85
X: -2.77 -2.62 -2.33 -0.81 -0.75 -0.72 -0.48 -0.45 0.09 0.27 0.33 0.48 0.59 0.61 0.70 0.75
Y: -2.81 -2.69 -2.50 -0.61 -0.15 -0.09 -0.04 -0.01 0.20 0.32 0.44 0.52 0.57 0.69 0.72 0.83
Z: -2.79 -2.74 -2.39 -0.85 -0.74 -0.69 -0.48 -0.43 0.07 0.16 0.48 0.52 0.63 0.73 0.79 0.85
R: -2.79 -2.62 -2.54 -0.65 -0.20 -0.09 -0.05 0.00 0.19 0.32 0.45 0.53 0.71 0.73 0.76 0.82
T: -2.81 -2.69 -2.50 -0.61 -0.15 -0.09 -0.04 -0.01 0.20 0.32 0.44 0.52 0.57 0.68 0.73 0.83
U: -2.77 -2.62 -2.33 -0.81 -0.75 -0.72 -0.48 -0.45 0.09 0.27 0.33 0.48 0.58 0.61 0.70 0.75
V: -2.79 -2.62 -2.54 -0.65 -0.20 -0.09 -0.05 0.00 0.19 0.32 0.45 0.53 0.71 0.73 0.77 0.82
0.5 of the way from Γ to X: -2.78 -2.68 -2.36 -0.82 -0.75 -0.70 -0.47 -0.44 0.08 0.20 0.44 0.49 0.62 0.67 0.74 0.80
0.5 of the way from Y to Γ: -2.80 -2.66 -2.32 -0.52 -0.47 -0.38 -0.35 -0.27 0.18 0.23 0.38 0.53 0.69 0.71 0.77 0.85
0.5 of the way from Γ to Z: -2.79 -2.74 -2.39 -0.85 -0.74 -0.69 -0.48 -0.43 0.07 0.16 0.48 0.52 0.63 0.73 0.78 0.85
0.5 of the way from R to Γ: -2.79 -2.61 -2.35 -0.53 -0.46 -0.39 -0.35 -0.29 0.17 0.26 0.39 0.54 0.67 0.72 0.75 0.89
0.5 of the way from Γ to T: -2.80 -2.66 -2.32 -0.52 -0.47 -0.39 -0.35 -0.27 0.18 0.23 0.38 0.53 0.69 0.71 0.77 0.85
0.5 of the way from U to Γ: -2.78 -2.68 -2.36 -0.82 -0.75 -0.70 -0.47 -0.44 0.08 0.20 0.44 0.49 0.62 0.67 0.74 0.80
0.5 of the way from Γ to V: -2.79 -2.61 -2.35 -0.53 -0.46 -0.39 -0.35 -0.29 0.17 0.26 0.39 0.54 0.67 0.72 0.75 0.89
The density of states per eV and atom, smeared by 0.1 eV, against the energy in eV from the valence top. An orbital's share counts only what lies in the atoms' spheres. Energies with no states are left out. Columns: total, O p, F p, Fe d, Ni d, up, down.
-8.0: 1.12 0.02 0.71 0.06 0.05 0.59 0.53
-7.8: 1.10 0.02 0.70 0.07 0.05 0.62 0.48
-7.6: 1.12 0.04 0.72 0.05 0.06 0.60 0.53
-7.4: 1.28 0.05 0.83 0.05 0.08 0.56 0.72
-7.2: 1.26 0.05 0.83 0.05 0.08 0.52 0.74
-7.0: 1.04 0.04 0.69 0.04 0.05 0.48 0.56
-6.8: 0.98 0.04 0.66 0.05 0.04 0.48 0.51
-6.6: 1.00 0.06 0.65 0.04 0.05 0.54 0.45
-6.4: 1.08 0.06 0.73 0.03 0.05 0.54 0.54
-6.2: 1.13 0.07 0.79 0.03 0.04 0.45 0.68
-6.0: 0.89 0.08 0.59 0.01 0.04 0.19 0.70
-5.8: 0.59 0.10 0.31 0.01 0.05 0.14 0.45
-5.6: 0.28 0.08 0.10 0.01 0.03 0.08 0.20
-5.4: 0.12 0.05 0.02 0.01 0.02 0.04 0.08
-5.2: 0.13 0.05 0.02 0.00 0.02 0.01 0.12
-5.0: 0.12 0.04 0.01 0.01 0.03 0.03 0.09
-4.8: 0.28 0.06 0.02 0.04 0.12 0.17 0.11
-4.6: 0.60 0.03 0.04 0.21 0.26 0.54 0.06
-4.4: 0.94 0.01 0.06 0.43 0.35 0.92 0.02
-4.2: 1.02 0.01 0.09 0.39 0.46 1.02 0.00
-4.0: 1.10 0.01 0.12 0.35 0.55 1.10 0.00
-3.8: 0.98 0.01 0.12 0.26 0.54 0.95 0.03
-3.6: 0.65 0.02 0.08 0.15 0.35 0.55 0.10
-3.4: 0.59 0.03 0.05 0.18 0.28 0.40 0.18
-3.2: 0.85 0.03 0.06 0.22 0.47 0.40 0.45
-3.0: 1.15 0.04 0.08 0.25 0.70 0.43 0.72
-2.8: 0.99 0.06 0.06 0.28 0.51 0.46 0.53
-2.6: 0.87 0.05 0.08 0.44 0.23 0.65 0.22
-2.4: 0.84 0.05 0.11 0.47 0.15 0.70 0.14
-2.2: 0.46 0.04 0.08 0.24 0.07 0.42 0.04
-2.0: 0.17 0.02 0.03 0.08 0.02 0.17 0.00
-1.8: 0.07 0.02 0.01 0.02 0.01 0.07 0.00
-1.6: 0.02 0.01 0.00 0.00 0.01 0.02 0.00
-1.4: 0.01 0.00 0.00 0.00 0.00 0.01 0.00
-1.0: 0.01 0.00 0.00 0.01 0.00 0.00 0.01
-0.8: 0.10 0.00 0.00 0.09 0.00 0.00 0.10
-0.6: 0.27 0.00 0.01 0.22 0.01 0.00 0.27
-0.4: 0.28 0.00 0.01 0.23 0.01 0.00 0.28
-0.2: 0.24 0.00 0.01 0.20 0.00 0.00 0.24
0.0: 0.18 0.00 0.00 0.10 0.06 0.00 0.18
0.2: 0.27 0.00 0.01 0.02 0.22 0.00 0.27
0.4: 0.30 0.00 0.01 0.03 0.23 0.00 0.30
0.6: 0.45 0.01 0.02 0.11 0.27 0.00 0.45
0.8: 0.59 0.01 0.03 0.28 0.21 0.00 0.59
1.0: 0.77 0.01 0.03 0.52 0.13 0.00 0.76
1.2: 0.78 0.01 0.03 0.58 0.08 0.00 0.78
1.4: 0.35 0.01 0.02 0.23 0.05 0.01 0.34
1.6: 0.17 0.00 0.01 0.12 0.02 0.01 0.16
1.8: 0.28 0.01 0.01 0.20 0.02 0.02 0.27
2.0: 0.31 0.00 0.02 0.23 0.01 0.02 0.29
2.2: 0.25 0.00 0.02 0.18 0.01 0.02 0.23
2.4: 0.11 0.00 0.01 0.07 0.00 0.01 0.10
2.6: 0.13 0.00 0.01 0.07 0.00 0.02 0.10
2.8: 0.17 0.00 0.01 0.10 0.00 0.03 0.14
3.0: 0.26 0.00 0.02 0.16 0.00 0.05 0.21
3.2: 0.51 0.00 0.03 0.38 0.00 0.04 0.46
3.4: 0.20 0.00 0.02 0.13 0.00 0.04 0.17
3.6: 0.07 0.00 0.01 0.01 0.00 0.03 0.04
3.8: 0.08 0.00 0.01 0.01 0.00 0.03 0.05
4.0: 0.10 0.00 0.01 0.01 0.00 0.05 0.04
4.2: 0.09 0.00 0.01 0.00 0.00 0.05 0.04
4.4: 0.09 0.00 0.01 0.00 0.00 0.06 0.03
4.6: 0.10 0.00 0.01 0.00 0.00 0.07 0.04
4.8: 0.13 0.00 0.02 0.00 0.00 0.08 0.05
5.0: 0.13 0.01 0.02 0.00 0.00 0.07 0.06
5.2: 0.15 0.01 0.02 0.00 0.00 0.07 0.07
5.4: 0.14 0.01 0.02 0.00 0.00 0.08 0.06
5.6: 0.17 0.01 0.02 0.00 0.00 0.09 0.08
5.8: 0.19 0.01 0.03 0.00 0.00 0.11 0.08
6.0: 0.21 0.01 0.03 0.00 0.00 0.13 0.08
6.2: 0.18 0.01 0.02 0.00 0.00 0.11 0.07
6.4: 0.24 0.01 0.03 0.00 0.00 0.14 0.10
6.6: 0.27 0.01 0.04 0.00 0.00 0.16 0.12
6.8: 0.26 0.01 0.03 0.00 0.00 0.13 0.13
7.0: 0.23 0.01 0.03 0.00 0.00 0.12 0.11
7.2: 0.25 0.01 0.03 0.00 0.00 0.11 0.13
7.4: 0.29 0.01 0.04 0.00 0.00 0.14 0.15
7.6: 0.27 0.01 0.03 0.00 0.00 0.14 0.13
7.8: 0.28 0.01 0.04 0.00 0.00 0.15 0.13
8.0: 0.30 0.01 0.04 0.00 0.00 0.18 0.13
8.2: 0.25 0.01 0.03 0.00 0.00 0.13 0.11
8.4: 0.29 0.01 0.04 0.00 0.00 0.15 0.14
8.6: 0.30 0.01 0.04 0.00 0.00 0.14 0.17
8.8: 0.29 0.01 0.04 0.00 0.00 0.12 0.17
9.0: 0.23 0.01 0.03 0.00 0.00 0.11 0.12
9.2: 0.27 0.01 0.04 0.00 0.00 0.14 0.14
9.4: 0.31 0.01 0.04 0.00 0.00 0.17 0.14

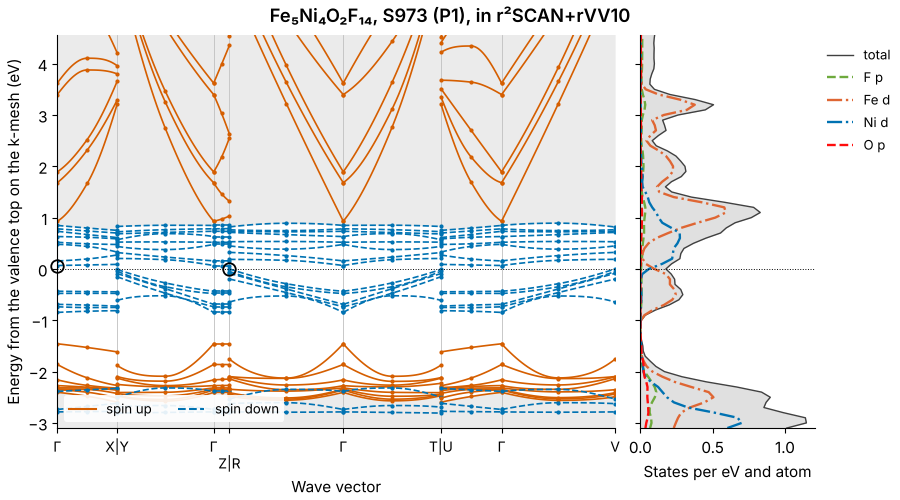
Bands and density of states of S973, in its cell of 25 atoms. The gap is 0.06 eV and indirect. The valence top lies at R with most weight on Fe d, and the conduction bottom at Γ with most on Ni d. Dots are calculated levels and lines join them in order of energy; only 16 bands round the valence top were kept for each spin, and any others lie in the grey areas. Rings mark the band edges.
